# The orderings of KY6AgAuBr21 on framework F4

The nominal charges in KY6AgAuBr21 are K +1, Y +3, Ag +1, Au +1 and Br -1. This lists ways in which its elements can be arranged on one framework, each relaxed, atoms and cell together. These energies come from a learned interatomic potential, not from DFT, and are for static structures at zero pressure.

Framework F4 was taken from state S2991. In its cell of 60 atoms, K, Ag and Au share sites, which gives 90 arrangements. With the shared sites taken as alike it has space group P1, and 1 symmetry operations map the cell on itself. Symmetry leaves 90 distinct ones, and all were relaxed. In 46 the atoms left the framework as they relaxed.

The mean cell, in Å and degrees: a 7.862, b 13.259, c 18.902, α 99.2, β 79.6, γ 93.2
Its other atoms, in fractional coordinates:
Y 0.292 0.049 0.327
Y 0.621 0.907 0.747
Y 0.421 0.564 0.317
Y 0.606 0.319 0.471
Y 0.050 0.125 0.842
Y 0.699 0.583 0.633
Y 0.105 0.740 0.772
Y 0.876 0.917 0.047
Y 0.680 0.865 0.466
Y 0.475 0.215 0.150
Y 0.317 0.690 0.134
Y 0.096 0.407 0.999
Br 0.782 0.688 0.508
Br 0.848 0.278 0.937
Br 0.163 0.798 0.047
Br 0.492 0.207 0.584
Br 0.005 0.921 0.726
Br 0.377 0.885 0.220
Br 0.143 0.552 0.801
Br 0.051 0.633 0.632
Br 0.312 0.372 0.253
Br 0.880 0.550 0.985
Br 0.350 0.848 0.851
Br 0.377 0.064 0.749
Br 0.887 0.228 0.383
Br 0.091 0.060 0.973
Br 0.976 0.214 0.725
Br 0.728 0.962 0.605
Br 0.278 0.299 0.866
Br 0.665 0.462 0.370
Br 0.850 0.918 0.192
Br 0.055 0.532 0.143
Br 0.725 0.708 0.770
Br 0.559 0.012 0.401
Br 0.301 0.237 0.425
Br 0.594 0.140 0.257
Br 0.594 0.043 0.054
Br 0.861 0.406 0.552
Br 0.172 0.681 0.287
Br 0.651 0.733 0.337
Br 0.602 0.446 0.734
Br 0.168 0.116 0.211
Br 0.559 0.565 0.168
Br 0.016 0.944 0.406
Br 0.434 0.745 0.666
Br 0.905 0.812 0.906
Br 0.169 0.513 0.426
Br 0.702 0.050 0.859
Br 0.619 0.763 0.052
Br 0.803 0.311 0.130
Br 0.371 0.550 0.992
Br 0.317 0.288 0.053
Br 0.430 0.487 0.563
Br 0.327 0.857 0.523
The shared sites:
1 0.912 0.305 0.257
2 0.209 0.377 0.675
3 0.728 0.479 0.865
4 0.673 0.218 0.692
5 0.861 0.709 0.160
6 0.236 0.684 0.480

Each line gives the elements on the shared sites in that order, the space group before relaxing if it isn't P1, the number of arrangements that symmetry makes the same as this one, the relaxed volume in Å³/atom, and the energy in meV per atom above the lowest state of KY6AgAuBr21 that the search found. 

Ag Au Ag K Au K, ×1, 31.18, +84.6, left the framework
Ag K K Au Ag Au, ×1, 31.41, +69.5
K Au K Ag Au Ag, ×1, 31.78, +78.5
K Au Ag K Ag Au, ×1, 31.76, +75.7
Au Ag K K Au Ag, ×1, 32.23, +80.8
Ag Ag K K Au Au, ×1, 31.08, +65.4, left the framework
K Au Ag Ag K Au, ×1, 32.15, +69.3, left the framework
Au Au K Ag Ag K, ×1, 31.34, +86.0, left the framework
Au K K Au Ag Ag, ×1, 32.12, +81.5
Ag K Au K Au Ag, ×1, 31.27, +72.8, left the framework
Au Ag Ag K K Au, ×1, 32.17, +82.9
Ag Ag K Au K Au, ×1, 31.94, +79.0
Ag Au Au Ag K K, ×1, 30.78, +72.0, left the framework
Au K Ag Ag K Au, ×1, 31.93, +79.6
Ag K Au Au K Ag, ×1, 31.14, +75.6, left the framework
K Au K Au Ag Ag, ×1, 32.04, +82.8
Ag K K Ag Au Au, ×1, 31.24, +66.2
Au K K Ag Au Ag, ×1, 31.86, +79.2
Ag Au Ag Au K K, ×1, 30.79, +75.5, left the framework
Au K Ag K Ag Au, ×1, 31.89, +75.6
Ag Au Au K Ag K, ×1, 31.17, +85.0, left the framework
Au Ag K Au K Ag, ×1, 32.33, +88.5
K Ag Au Ag K Au, ×1, 32.15, +67.2, left the framework
Ag K Au Au Ag K, ×1, 31.34, +78.1, left the framework
K Ag K Au Au Ag, ×1, 31.93, +75.6
K Ag Ag Au K Au, ×1, 32.00, +77.8
Au Ag K Au Ag K, ×1, 32.08, +89.0, left the framework
Ag Au Au K K Ag, ×1, 31.14, +78.5, left the framework
Ag Ag Au K Au K, ×1, 31.12, +80.0, left the framework
K Ag Au K Ag Au, ×1, 31.84, +72.2
K K Ag Ag Au Au, ×1, 31.75, +69.3
Au Au K K Ag Ag, ×1, 32.35, +85.0
K Ag Ag K Au Au, ×1, 31.84, +72.7
K K Au Ag Ag Au, ×1, 31.81, +69.1
Ag Ag Au Au K K, ×1, 30.80, +74.0, left the framework
Ag Au K Ag K Au, ×1, 30.96, +71.7, left the framework
Ag K Au Ag Au K, ×1, 31.18, +77.9, left the framework
K K Ag Au Ag Au, ×1, 31.77, +70.3
Au Au K Ag K Ag, ×1, 31.00, +79.4, left the framework
Au Ag K Ag Au K, ×1, 31.73, +87.8, left the framework
Ag K Ag Au Au K, ×1, 31.09, +78.1, left the framework
Ag Au K K Ag Au, ×1, 31.50, +76.8
Au K K Ag Ag Au, ×1, 32.00, +74.5
K Au Au K Ag Ag, ×1, 31.67, +81.8
Au K Ag K Au Ag, ×1, 31.89, +82.2
Ag Ag Au K K Au, ×1, 32.04, +78.9
K Ag Ag Au Au K, ×1, 31.59, +81.4, left the framework
K Au Ag Au K Ag, ×1, 31.88, +72.9, left the framework
Ag Au K Au Ag K, ×1, 31.25, +85.7, left the framework
Au Ag Au K K Ag, ×1, 32.27, +86.7
Ag K Ag K Au Au, ×1, 31.09, +71.9
K Ag Au Ag Au K, ×1, 31.54, +81.3, left the framework
K Au Au Ag K Ag, ×1, 32.06, +68.2, left the framework
Au Ag K Ag K Au, ×1, 32.15, +83.3
Ag K Ag Au K Au, ×1, 32.05, +77.6
Au K Au Ag K Ag, ×1, 32.04, +82.2
Ag K Au K Ag Au, ×1, 31.60, +71.7
Au Au Ag K Ag K, ×1, 31.15, +88.9, left the framework
Au K Au K Ag Ag, ×1, 32.04, +79.7
Ag K K Au Au Ag, ×1, 31.32, +71.0, left the framework
K Ag Au Au Ag K, ×1, 31.74, +82.1, left the framework
K Au K Ag Ag Au, ×1, 31.88, +74.2
Au Au Ag Ag K K, ×1, 30.73, +86.0, left the framework
Ag K Au Ag K Au, ×1, 31.12, +72.2
Au K Ag Au K Ag, ×1, 32.40, +86.4
Ag Au K Ag Au K, ×1, 31.21, +78.2, left the framework
K Au Ag K Au Ag, ×1, 31.75, +81.5
Au Ag K K Ag Au, ×1, 32.23, +76.0
Au Au Ag K K Ag, ×1, 31.05, +77.2, left the framework
Au Ag Ag K Au K, ×1, 31.65, +85.5, left the framework
Au K Au Ag Ag K, ×1, 31.91, +85.3, left the framework
K K Ag Au Au Ag, ×1, 31.95, +75.5, left the framework
K Au Ag Ag Au K, ×1, 31.56, +83.2, left the framework
Ag Au K K Au Ag, ×1, 31.13, +73.1, left the framework
Au K Ag Au Ag K, ×1, 32.07, +87.8, left the framework
K K Au Ag Au Ag, ×1, 31.78, +73.9
K Ag K Ag Au Au, ×1, 31.80, +68.7
K Ag Au Au K Ag, ×1, 31.99, +69.7, left the framework
Ag Au Ag K K Au, ×1, 30.96, +78.7
K Au Ag Au Ag K, ×1, 31.77, +84.2, left the framework
Au Ag Au Ag K K, ×1, 30.77, +77.0, left the framework
K Ag Au K Au Ag, ×1, 31.57, +78.0
K Ag K Au Ag Au, ×1, 32.07, +71.1
K Au Au Ag Ag K, ×1, 31.67, +85.9, left the framework
Au Ag Ag Au K K, ×1, 31.00, +80.3, left the framework
Au Ag Au K Ag K, ×1, 31.39, +77.0, left the framework
Ag Au K Au K Ag, ×1, 31.00, +80.8, left the framework
Ag Ag K Au Au K, ×1, 31.21, +79.0, left the framework
K K Au Au Ag Ag, ×1, 31.91, +76.0
Au K Ag Ag Au K, ×1, 31.49, +86.6, left the framework

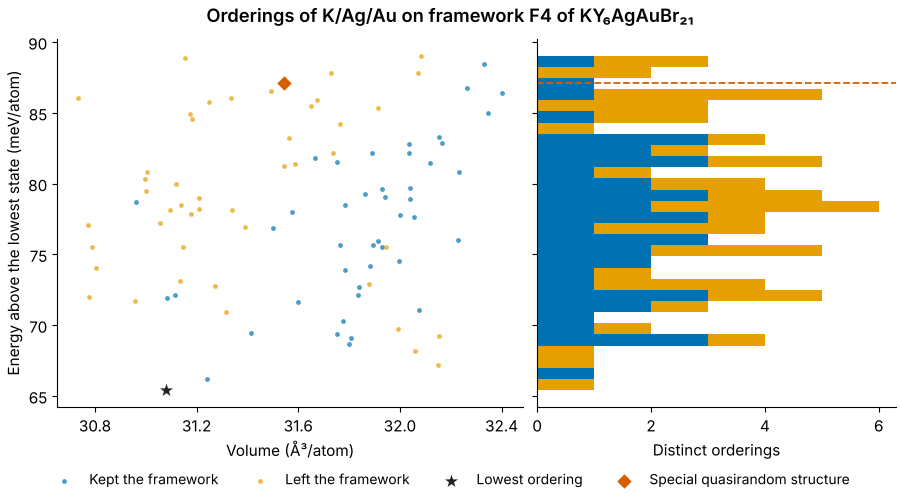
The 90 distinct orderings of K/Ag/Au in the 60-atom cell of framework F4 lie from +65.4 to +89.0 meV/atom once relaxed. The special quasirandom structure lies at +87.1. The mean over all arrangements is +78.1. In 46 the atoms left the framework.
